# Isotope shifts of the vibrations: KRbTlV3Cl9, polymorph S1289

The nominal charges in KRbTlV3Cl9 are K +1, Rb +1, Tl +1, V +2 and Cl -1.

The modes are from r²SCAN+rVV10 with a Hubbard U of 3.67 eV on V, in our DFT code. The log of the vibrations tells of the spins and the U.

Changing an isotope changes the masses and leaves the force constants alone, so the shifts show which atoms each line belongs to. The dynamical matrix was built again from the force constants that were calculated for the vibrations at Γ, with each of the elements below in turn given another mass, and modes were paired by the overlap of their eigenvectors. A star marks a pair whose squared overlap is under 0.7, where the new mass mixes neighbouring modes and the shift means little. The masses are physical constants.

| Element | Usual mass (amu) | Substituted mass (amu) |
| --- | --- | --- |
| Cl | 35.450 | 36.966 |
| K | 39.098 | 40.962 |
| Rb | 85.468 | 86.909 |

| cm⁻¹ | Symmetry | Cl's share (%), and shift with ³⁷Cl (cm⁻¹) | K's share (%), and shift with ⁴¹K (cm⁻¹) | Rb's share (%), and shift with ⁸⁷Rb (cm⁻¹) |
| --- | --- | --- | --- | --- |
| 33.4 | A | 7, -0.05 | 2, -0.01 | 4, -0.01 |
| 34.6 | A | 3, -0.02 | 0, 0.00 | 1, 0.00 |
| 37.1 | A | 10, -0.08 | 3, -0.03 | 8, -0.02 |
| 38.4 | A | 20, -0.17 | 0, 0.00 | 2, -0.01 |
| 40.3 | A | 4, -0.03 | 0, 0.00 | 1, 0.00 |
| 42.8 | A | 10, -0.12 | 1, -0.01 | 3, -0.01 |
| 43.4 | A | 32, -0.28 | 2, -0.02 | 7, -0.02 |
| 43.8 | A | 16, -0.14 | 2, -0.02 | 6, -0.02 |
| 44.8 | A | 25, -0.23 | 3, -0.03 | 6, -0.02 |
| 47.0 | A | 12, -0.12 | 2, -0.02 | 3, -0.01 |
| 47.8 | A | 15, -0.15 | 1, -0.01 | 6, -0.02 |
| 48.2 | A | 16, -0.16 | 1, -0.01 | 10, -0.04 |
| 50.6 | A | 16, -0.17 | 1, -0.02 | 8, -0.03 |
| 53.1 | A | 17, -0.18 | 2, -0.03 | 8, -0.04 |
| 57.2 | A | 26, -0.32 | 6, -0.09 | 50, -0.24 |
| 63.3 | A | 28, -0.38 | 5, -0.08 | 53, -0.28 |
| 64.0 | A | 26, -0.36 | 7, -0.12 | 51, -0.27 |
| 65.8 | A | 42, -0.59 | 6, -0.09 | 30, -0.17 |
| 66.8 | A | 29, -0.42 | 8, -0.13 | 48, -0.27 |
| 67.8 | A | 30, -0.49 | 5, -0.08 | 50, -0.31 |
| 68.1 | A | 32, -0.40 | 6, -0.09 | 39, -0.20 |
| 71.0 | A | 30, -0.46 | 15, -0.27 | 44, -0.27 |
| 71.7 | A | 37, -0.55 | 10, -0.17 | 35, -0.21 |
| 73.3 | A | 28, -0.43 | 17, -0.32 | 39, -0.24 |
| 74.8 | A | 27, -0.46 | 8, -0.14 | 53, -0.34 |
| 75.7 | A | 29, -0.47 | 13, -0.26 | 42, -0.27 |
| 76.2 | A | 38, -0.60 | 20, -0.34 | 24, -0.15 |
| 79.4 | A | 43, -0.72 | 26, -0.55 | 10, -0.07 |
| 80.2 | A | 33, -0.57 | 25, -0.47 | 26, -0.18 |
| 81.2 | A | 40, -0.69 | 14, -0.27 | 25, -0.16 |
| 82.4 | A | 46, -0.80 | 18, -0.37 | 13, -0.09 |
| 83.5 | A | 39, -0.68 | 19, -0.37 | 23, -0.16 |
| 85.1 | A | 35, -0.63 | 18, -0.36 | 30, -0.22 |
| 86.8 | A | 46, -0.86 | 20, -0.45 | 10, -0.07 |
| 88.5 | A | 41, -0.80 | 19, -0.44 | 20, -0.15 |
| 89.2 | A | 34, -0.61 | 37, -0.81 | 13, -0.10 |
| 91.1 | A | 43, -0.88 | 28, -0.60 | 9, -0.07 |
| 91.3 | A | 45, -0.83 | 20, -0.38 | 13, -0.09 |
| 92.4 | A | 32, -0.62 | 27, -0.59 | 26, -0.20 |
| 93.7 | A | 51, -1.00 | 8, -0.15 | 10, -0.08 |
| 94.6 | A | 53, -1.07 | 3, -0.05 | 6, -0.05 |
| 94.9 | A | 47, -0.93 | 14, -0.36 | 10, -0.07 |
| 97.1 | A | 40, -0.81 | 13, -0.29 | 25, -0.20 |
| 97.9 | A | 36, -0.75 | 20, -0.44 | 23, -0.19 |
| 100.2 | A | 37, -0.79 | 37, -0.88 | 10, -0.08 |
| 101.0 | A | 43, -0.91 | 34, -0.77 | 9, -0.07 |
| 101.9 | A | 41, -0.88 | 23, -0.52 | 14, -0.12 |
| 105.0 | A | 47, -1.06 | 22, -0.56 | 10, -0.09 |
| 106.3 | A | 53, -1.19 | 20, -0.52 | 5, -0.04 |
| 107.7 | A | 53, -1.26 | 12, -0.48* | 8, -0.07 |
| 108.0 | A | 54, -1.16 | 16, -0.23* | 5, -0.04 |
| 109.3 | A | 54, -1.24 | 13, -0.32 | 3, -0.03 |
| 111.1 | A | 58, -1.36 | 11, -0.32 | 7, -0.07 |
| 111.7 | A | 61, -1.42 | 7, -0.16 | 7, -0.06 |
| 113.4 | A | 46, -1.12 | 28, -0.75 | 8, -0.07 |
| 114.1 | A | 49, -1.17 | 18, -0.47 | 9, -0.08 |
| 115.3 | A | 44, -1.09 | 25, -0.67 | 6, -0.05 |
| 118.0 | A | 49, -1.21 | 28, -0.77 | 6, -0.06 |
| 119.9 | A | 51, -1.29 | 22, -0.57 | 7, -0.07 |
| 121.0 | A | 64, -1.72 | 20, -0.69 | 3, -0.03 |
| 122.5 | A | 66, -1.60 | 17, -0.40 | 2, -0.02 |
| 124.5 | A | 89, -2.31 | 2, -0.07 | 1, -0.01 |
| 125.2 | A | 71, -1.88 | 12, -0.36 | 3, -0.03 |
| 125.8 | A | 77, -1.96 | 13, -0.34 | 1, -0.01 |
| 126.6 | A | 81, -2.12 | 6, -0.19 | 3, -0.03 |
| 129.1 | A | 72, -1.94 | 12, -0.37 | 4, -0.04 |
| 129.9 | A | 83, -2.22 | 4, -0.11 | 2, -0.02 |
| 131.4 | A | 77, -2.05 | 10, -0.26 | 4, -0.05 |
| 132.4 | A | 70, -1.88 | 18, -0.50 | 3, -0.03 |
| 133.4 | A | 72, -1.98 | 16, -0.47 | 3, -0.03 |
| 134.3 | A | 75, -2.08 | 10, -0.31 | 3, -0.03 |
| 134.7 | A | 77, -2.13 | 7, -0.21 | 4, -0.04 |
| 136.4 | A | 79, -2.25 | 5, -0.17 | 4, -0.04 |
| 137.8 | A | 73, -2.10 | 10, -0.31 | 3, -0.03 |
| 139.4 | A | 70, -2.01 | 14, -0.41 | 3, -0.04 |
| 139.9 | A | 64, -1.88 | 13, -0.44 | 2, -0.03 |
| 141.1 | A | 70, -2.05 | 5, -0.15 | 6, -0.07 |
| 142.1 | A | 69, -2.07 | 9, -0.33* | 3, -0.03 |
| 142.4 | A | 68, -2.02 | 16, -0.48* | 3, -0.04 |
| 143.5 | A | 64, -1.90 | 15, -0.43 | 4, -0.05 |
| 144.8 | A | 69, -2.06 | 15, -0.46 | 1, -0.01 |
| 148.1 | A | 79, -2.44 | 4, -0.17 | 2, -0.02 |
| 148.5 | A | 74, -2.29 | 8, -0.24 | 2, -0.03 |
| 149.8 | A | 79, -2.45 | 7, -0.22 | 1, -0.02 |
| 151.1 | A | 79, -2.49 | 6, -0.20 | 2, -0.02 |
| 152.2 | A | 78, -2.49 | 3, -0.09 | 2, -0.03 |
| 152.8 | A | 76, -2.40 | 5, -0.17 | 2, -0.03 |
| 154.8 | A | 77, -2.47 | 9, -0.29 | 4, -0.05 |
| 155.2 | A | 80, -2.60 | 2, -0.06 | 2, -0.03 |
| 156.3 | A | 80, -2.61 | 4, -0.14 | 2, -0.03 |
| 156.8 | A | 77, -2.49 | 9, -0.31 | 4, -0.05 |
| 158.3 | A | 79, -2.61 | 4, -0.15 | 4, -0.05 |
| 159.9 | A | 81, -2.70 | 8, -0.30 | 2, -0.03 |
| 162.6 | A | 75, -2.53 | 15, -0.51 | 2, -0.03 |
| 164.4 | A | 87, -2.96 | 3, -0.09 | 2, -0.03 |
| 164.4 | A | 79, -2.69 | 7, -0.28 | 2, -0.03 |
| 165.7 | A | 87, -2.99 | 3, -0.09 | 3, -0.04 |
| 166.5 | A | 79, -2.69 | 6, -0.20 | 4, -0.06 |
| 170.7 | A | 71, -2.55 | 5, -0.24 | 2, -0.03 |
| 171.1 | A | 74, -2.56* | 5, -0.19 | 2, -0.02 |
| 171.4 | A | 81, -2.93* | 3, -0.11 | 3, -0.05 |
| 172.6 | A | 83, -2.98 | 2, -0.06 | 4, -0.06 |
| 173.1 | A | 77, -2.78 | 6, -0.23 | 2, -0.03 |
| 174.4 | A | 82, -2.93 | 7, -0.27 | 2, -0.03 |
| 174.8 | A | 87, -3.11 | 2, -0.08 | 2, -0.03 |
| 177.9 | A | 98, -3.63 | 1, -0.02 | 0, 0.00 |
| 178.8 | A | 98, -3.64 | 0, -0.01 | 0, 0.00 |
| 179.4 | A | 98, -3.65 | 0, -0.01 | 0, 0.00 |
| 180.0 | A | 99, -3.70 | 0, 0.00 | 0, 0.00 |
| 182.0 | A | 95, -3.59 | 0, -0.01 | 0, 0.00 |
| 183.0 | A | 96, -3.64 | 0, -0.01 | 0, 0.00 |
| 183.2 | A | 96, -3.65 | 0, -0.01 | 0, 0.00 |
| 184.2 | A | 96, -3.66 | 0, 0.00 | 0, 0.00 |
| 187.2 | A | 98, -3.78 | 0, 0.00 | 0, 0.00 |
| 187.5 | A | 98, -3.79 | 0, -0.01 | 0, 0.00 |
| 188.5 | A | 97, -3.79 | 0, 0.00 | 0, 0.00 |
| 188.9 | A | 97, -3.79 | 0, -0.01 | 0, 0.00 |
| 196.3 | A | 95, -3.89 | 0, -0.01 | 0, 0.00 |
| 197.4 | A | 96, -3.91 | 0, -0.01 | 0, 0.00 |
| 198.9 | A | 98, -4.04 | 0, 0.00 | 0, 0.00 |
| 199.7 | A | 96, -3.97 | 0, -0.01 | 0, 0.00 |
| 200.6 | A | 97, -4.05 | 0, 0.00 | 0, 0.00 |
| 200.8 | A | 96, -4.01 | 0, -0.01 | 0, 0.00 |
| 202.6 | A | 98, -4.13 | 0, -0.01 | 0, 0.00 |
| 203.3 | A | 97, -4.10 | 0, -0.01 | 0, 0.00 |
| 203.8 | A | 97, -4.11 | 0, -0.01 | 0, 0.00 |
| 204.5 | A | 97, -4.13 | 0, 0.00 | 0, 0.00 |
| 208.1 | A | 97, -4.20 | 0, -0.01 | 0, 0.00 |
| 210.1 | A | 98, -4.28 | 0, 0.00 | 0, 0.00 |
| 225.0 | A | 94, -4.44 | 0, -0.01 | 0, 0.00 |
| 225.2 | A | 92, -4.33 | 0, 0.00 | 0, 0.00 |
| 225.4 | A | 91, -4.29 | 0, 0.00 | 0, 0.00 |
| 226.2 | A | 92, -4.37 | 0, -0.01 | 0, 0.00 |
| 226.9 | A | 86, -4.13 | 0, -0.01 | 0, 0.00 |
| 227.3 | A | 85, -4.11 | 0, -0.01 | 0, 0.00 |
| 227.9 | A | 83, -4.10 | 0, -0.01 | 0, 0.00 |
| 228.3 | A | 88, -4.24 | 0, -0.01 | 0, 0.00 |
| 229.7 | A | 95, -4.55 | 1, -0.03 | 0, -0.01 |
| 230.9 | A | 96, -4.59 | 0, -0.02 | 0, 0.00 |
| 233.0 | A | 94, -4.72 | 0, -0.01 | 0, 0.00 |
| 233.6 | A | 56, -2.33 | 0, -0.01 | 0, 0.00 |
| 233.8 | A | 57, -2.29* | 0, -0.01 | 0, 0.00 |
| 234.6 | A | 94, -4.95 | 0, -0.01 | 0, 0.00 |
| 236.0 | A | 58, -2.68 | 0, -0.01 | 0, 0.00 |
| 236.4 | A | 51, -2.40 | 0, 0.00 | 0, 0.00 |
| 238.3 | A | 58, -2.79 | 0, 0.00 | 0, 0.00 |
| 240.7 | A | 57, -2.77 | 0, 0.00 | 0, 0.00 |
| 241.2 | A | 55, -2.70 | 0, 0.00 | 0, 0.00 |
| 242.4 | A | 60, -2.93 | 0, 0.00 | 0, 0.00 |
| 244.3 | A | 45, -2.26 | 0, 0.00 | 0, 0.00 |
| 245.8 | A | 53, -2.61 | 0, 0.00 | 0, 0.00 |
| 248.4 | A | 52, -2.62 | 0, 0.00 | 0, 0.00 |
| 248.5 | A | 52, -2.62 | 0, 0.00 | 0, 0.00 |
| 256.2 | A | 42, -2.22 | 0, 0.00 | 0, 0.00 |
| 257.1 | A | 45, -2.36 | 0, 0.00 | 0, 0.00 |
| 258.7 | A | 46, -2.41 | 0, 0.00 | 0, 0.00 |
| 259.4 | A | 46, -2.45 | 0, 0.00 | 0, 0.00 |
| 260.1 | A | 45, -2.36 | 0, 0.00 | 0, 0.00 |
| 263.1 | A | 43, -2.34 | 0, -0.01 | 0, 0.00 |
| 263.7 | A | 48, -2.57 | 0, 0.00 | 0, 0.00 |
| 265.0 | A | 48, -2.61 | 0, -0.01 | 0, 0.00 |
| 265.9 | A | 48, -2.60 | 0, -0.01 | 0, 0.00 |
| 266.8 | A | 47, -2.55 | 0, -0.01 | 0, 0.00 |
| 268.6 | A | 49, -2.69 | 0, -0.01 | 0, 0.00 |
| 269.3 | A | 49, -2.69 | 0, -0.01 | 0, 0.00 |
| 279.4 | A | 41, -2.33 | 0, 0.00 | 0, 0.00 |
| 280.6 | A | 39, -2.24 | 0, 0.00 | 0, 0.00 |
| 282.3 | A | 41, -2.41 | 0, 0.00 | 0, 0.00 |
| 282.4 | A | 41, -2.34 | 0, 0.00 | 0, 0.00 |
| 282.7 | A | 40, -2.31 | 0, 0.00 | 0, 0.00 |
| 284.5 | A | 42, -2.46 | 0, 0.00 | 0, 0.00 |
| 286.0 | A | 42, -2.46 | 0, 0.00 | 0, 0.00 |
| 287.5 | A | 43, -2.52 | 0, 0.00 | 0, 0.00 |
| 288.8 | A | 43, -2.51 | 0, -0.01 | 0, 0.00 |
| 288.9 | A | 43, -2.51 | 0, -0.01 | 0, 0.00 |
| 295.7 | A | 46, -2.79 | 0, -0.01 | 0, 0.00 |
| 309.2 | A | 41, -2.61 | 0, -0.01 | 0, 0.00 |

For a small change of mass, or a mode that the element dominates, and unless the mode mixes with a near one of its own symmetry, a shift is close to ω[√(1 − s(1 − m/m′)) − 1], where m and m′ are the two masses and s is the element's share of the kinetic energy. That is exact for a diatomic molecule, and for any mode to first order in the change of mass. For the mode at 235 cm⁻¹ (A) with ³⁷Cl that is 234.6 × [√(1 − 0.936 × 0.0410) − 1] = -4.55 cm⁻¹, against -4.95 from the whole matrix. The shifts are harmonic, and leave out the change of volume and the disorder of a mixture of isotopes.

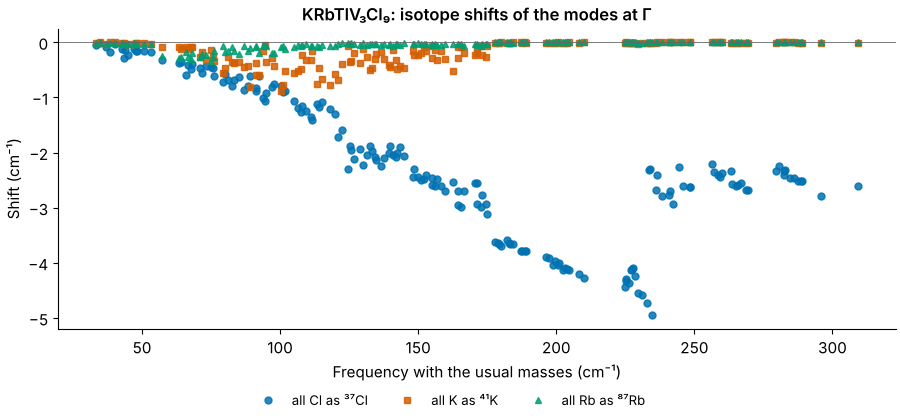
How far each real mode at Γ of polymorph S1289 of KRbTlV3Cl9 moves when all atoms of one element are given another isotope's mass.
